# Polymorphs under pressure: TbNd2Zr3, polymorph F1

DFT here is VASP in r²SCAN+rVV10.

TbNd2Zr3 is treated as an alloy, with no charges.

## The polymorphs of TbNd2Zr3 under pressure

Pressure favours the denser polymorph, since its free energy rises at a rate equal to its volume. All are counted from F1, which has the lowest free energy at 300 K among those calculated in DFT, though it need not have the lowest static energy. To first order, one that lies ΔF above it and differs in volume by ΔV overtakes it at P = −ΔF/ΔV, where one GPa times one Å³ is 6.2415 meV. The static energy ΔE gives a second estimate, without vibrations or the orderings' entropy.

No new runs are needed for this. A static energy is that of the polymorph's lowest state, as it was relaxed for the ranking in r²SCAN+rVV10, with the 4f shell of Nd and Tb in the core, with no spin–orbit coupling, and a volume is the mean over its states by their shares at 300 K. The free energies are those of the polymorphs' ranking, which adds the learned potential's harmonic vibrations and the orderings' entropy to DFT's energies. A relaxation settles a volume only roughly, so a ΔV within a chosen 0.5%, here 0.144 Å³/atom, is taken to leave the crossing unresolved.

| polymorph | volume (Å³/atom) | ΔV (Å³/atom) | ΔF at 300 K (meV/atom) | static ΔE (meV/atom) | crossing at 300 K (GPa) | static crossing (GPa) |
| --- | --- | --- | --- | --- | --- | --- |
| F1 | 28.761 | 0.000 | 0.00 | 0.00 | — | — |
| S2427 | 27.654 | -1.107 | +80.82 | +77.59 | above 9.4 | above 9.4 |

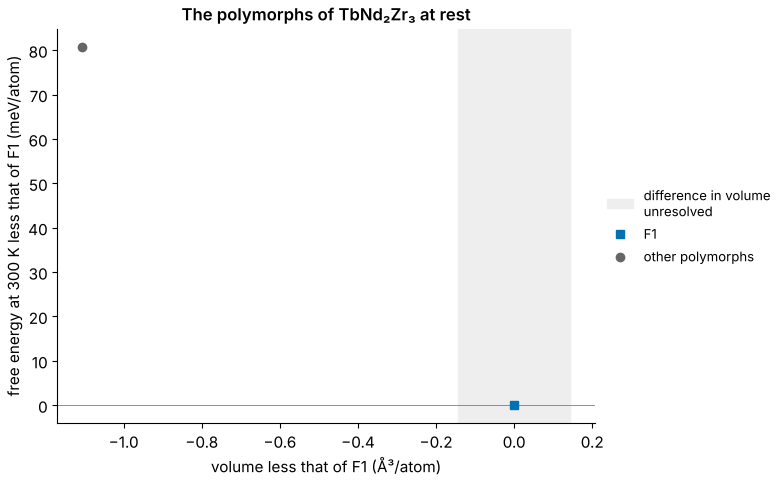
Each polymorph's free energy at 300 K against its static volume, both counted from those of F1. Pressure favours the points to the left.

First order neglects that two polymorphs may compress differently, so it holds only at a pressure that is small beside the bulk modulus. That of F1 is 47.2 GPa, and the order is followed to a fifth of it, 9.4 GPa. No polymorph that is more than 0.5% denser overtakes F1 at 300 K up to 9.4 GPa.

### How far to trust it

The thermal terms are the learned potential's and harmonic, which is poor for a polymorph with soft modes, and nothing here measures their error. The volumes are static ones at rest, so thermal expansion is left out. Only polymorphs that were calculated in DFT are compared, so a denser one that is high at rest would be missed, and so would decomposition into other compounds.
